# The vibrations of Er3Al4O4F13

The nominal charges in Er3Al4O4F13 are Er +3, Al +3, O -2 and F -1. These are the harmonic vibrations of its low states, in a learned interatomic potential.

## S1, at 0.0 meV/atom

Harmonic phonons, in a supercell of 72 atoms: the mean frequency is 10.70 THz and the highest 25.91 THz.
At Γ, in THz: 0.00 0.00 0.00 2.04 2.62 2.88 3.16 3.43 3.64 3.95 4.26 4.37 4.83 5.05 5.24 5.39 5.62 5.84 5.97 6.32 6.38 6.55 6.67 6.88 7.08 7.55 7.73 8.12 8.25 8.45 8.53 8.79 9.05 9.21 9.28 9.61 9.90 10.06 10.39 10.55 10.97 11.19 11.46 11.57 12.08 12.23 12.37 12.70 12.90 12.94 13.22 13.60 13.78 14.04 14.18 14.61 14.73 15.16 15.99 16.66 17.13 17.58 17.82 18.87 19.36 19.69 20.92 22.03 23.62 24.51 25.13 25.84
This small supercell only interpolates most wave vectors, so imaginary modes in it are weak evidence of instability. They came out at q = (0.5, 0, 0.5), 0.78i THz; q = (0, 0.5, 0.5), 0.51i THz; q = (0, 0.5, 0), 0.48i THz.
On the mesh, 0.2% of the modes came out below 0.3i THz. Imaginary modes count as real in what follows.
The zero-point energy is 66.4 meV/atom. The vibrational free energy is 38.0 meV/atom at 300 K and -173.1 at 900 K, with entropies of 2.40 and 5.34 k per atom.

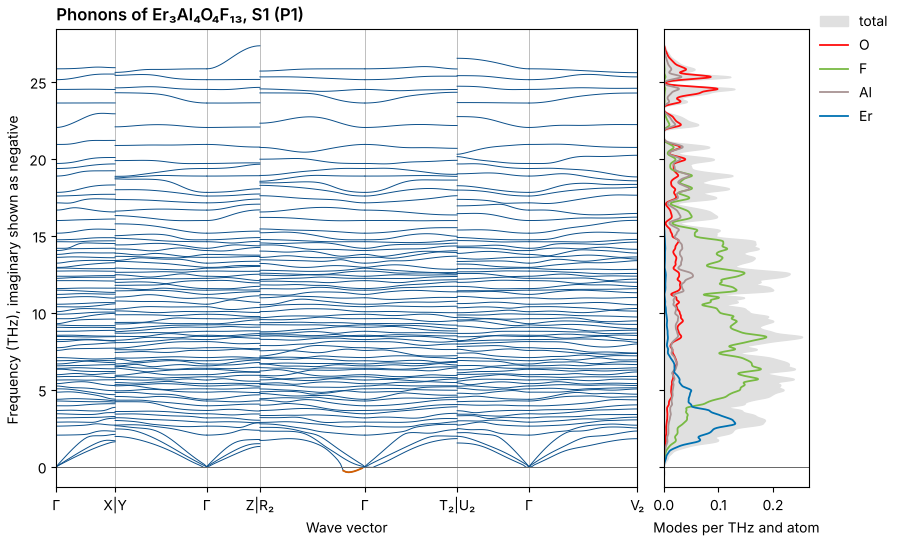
The phonon dispersion of S1, the lowest state, and its density of states by element, from finite displacements in a supercell of 768 atoms in the learned potential, with no splitting of longitudinal and transverse optical modes at Γ. A branch dips to 0.37i THz, but only where it is interpolated: at the wave vectors that the supercell holds, none is imaginary. The search's smaller supercell had given 0.78i THz at q = (0.5, 0, 0.5), which this one doesn't bear out. The top tenth of the frequency range, which ends near 27.3 THz, is 72% O and 25% Al by kinetic energy, and the lowest 15% of the modes are 58% Er and 30% F.

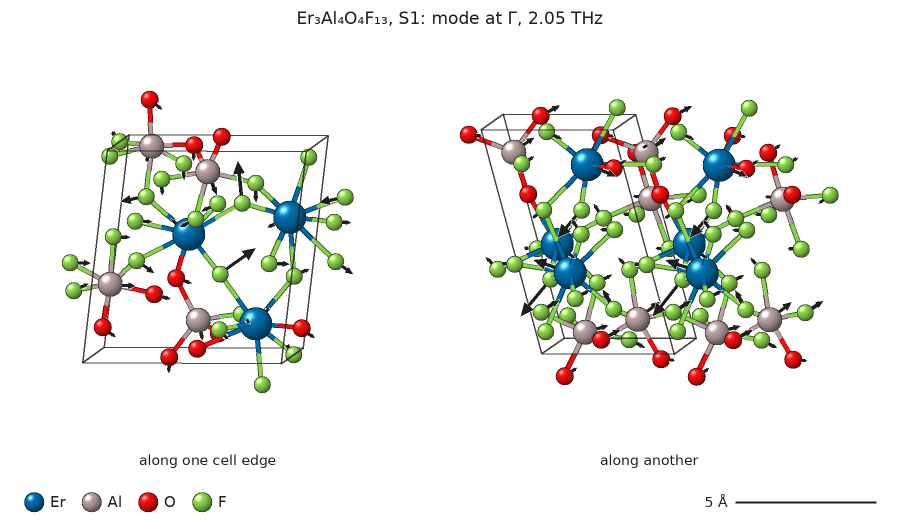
The lowest optical mode at Γ, in S1: 2.05 THz (68 cm⁻¹). By kinetic energy it is 58% Er and 30% F. The arrows give the atoms' displacements, much enlarged and seen along two edges of the cell. Those under 15% of the largest are left out.

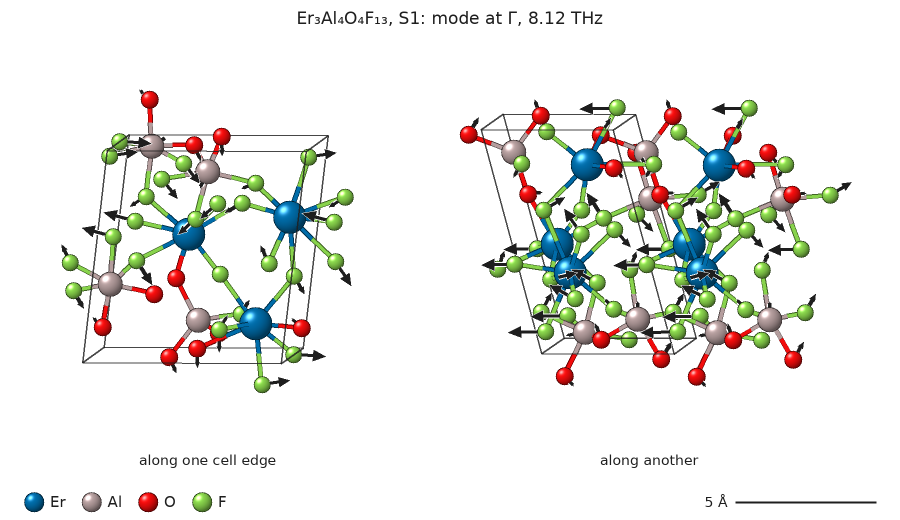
The mode at Γ in which F carries most of the motion, in S1: 8.12 THz (271 cm⁻¹). By kinetic energy it is 89% F. The arrows give the atoms' displacements, much enlarged and seen along two edges of the cell. Those under 15% of the largest are left out.

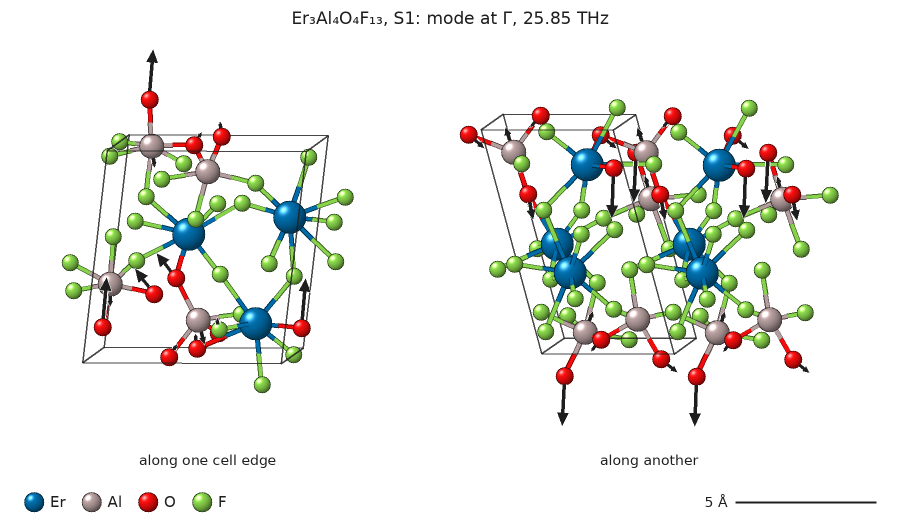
The highest mode at Γ, in S1: 25.85 THz (862 cm⁻¹). By kinetic energy it is 74% O and 24% Al. The arrows give the atoms' displacements, much enlarged and seen along two edges of the cell. Those under 15% of the largest are left out.

## S2, at +0.9 meV/atom

Harmonic phonons, in a supercell of 96 atoms: the mean frequency is 10.62 THz and the highest 27.21 THz.
This small supercell only interpolates most wave vectors, so imaginary modes in it are weak evidence of instability. They came out at q = (0, 0, 0.5), 0.71i THz (its cell is too large to follow); q = (0, 0.5, 0.5), 0.62i THz (its cell is too large to follow); q = (0, 0.5, 0), 0.45i THz (its cell is too large to follow).
On the mesh, 0.2% of the modes came out below 0.3i THz. Imaginary modes count as real in what follows.
The zero-point energy is 65.9 meV/atom. The vibrational free energy is 36.6 meV/atom at 300 K and -177.0 at 900 K, with entropies of 2.45 and 5.39 k per atom.

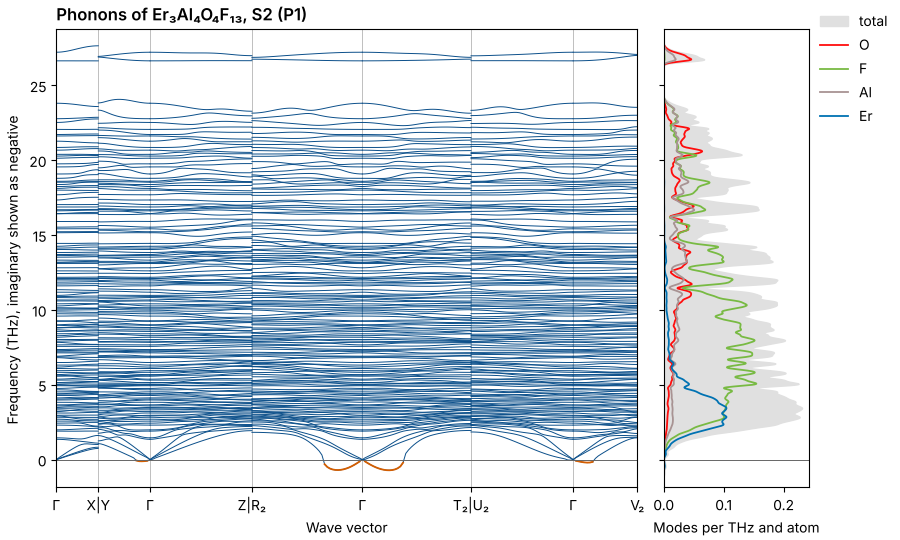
The phonon dispersion of S2, at +0.9 meV/atom, and its density of states by element, from finite displacements in a supercell of 768 atoms in the learned potential, with no splitting of longitudinal and transverse optical modes at Γ. A branch dips to 0.72i THz, but only where it is interpolated: at the wave vectors that the supercell holds, none is imaginary. The search's smaller supercell had given 0.71i THz at q = (0, 0, 0.5), which this one doesn't bear out. The top tenth of the frequency range, which ends near 27.6 THz, is 67% O and 31% Al by kinetic energy, and the lowest 15% of the modes are 48% Er and 41% F.

## S3, at +1.2 meV/atom

Harmonic phonons, in a supercell of 72 atoms: the mean frequency is 10.74 THz and the highest 26.09 THz.
At Γ, in THz: 0.00 0.00 0.00 2.07 2.32 2.83 2.96 3.42 3.76 3.82 4.17 4.55 4.86 5.14 5.16 5.38 5.54 5.99 6.13 6.33 6.56 6.65 6.85 7.05 7.23 7.43 7.97 8.12 8.39 8.83 8.89 9.01 9.31 9.47 9.65 9.72 10.11 10.39 10.59 10.79 11.11 11.50 11.53 11.87 11.96 12.10 12.43 12.55 12.83 13.05 13.32 13.58 13.75 13.85 13.95 14.98 15.04 15.99 16.15 16.46 16.90 17.07 17.31 18.94 19.07 19.60 20.99 21.46 22.95 24.02 25.09 25.97
At the few wave vectors tested for instability, no mode lies below 0.3i THz.
On the mesh, 0.5% of the modes came out below 0.3i THz. Imaginary modes count as real in what follows.
The zero-point energy is 66.6 meV/atom. The vibrational free energy is 38.5 meV/atom at 300 K and -171.5 at 900 K, with entropies of 2.38 and 5.32 k per atom.

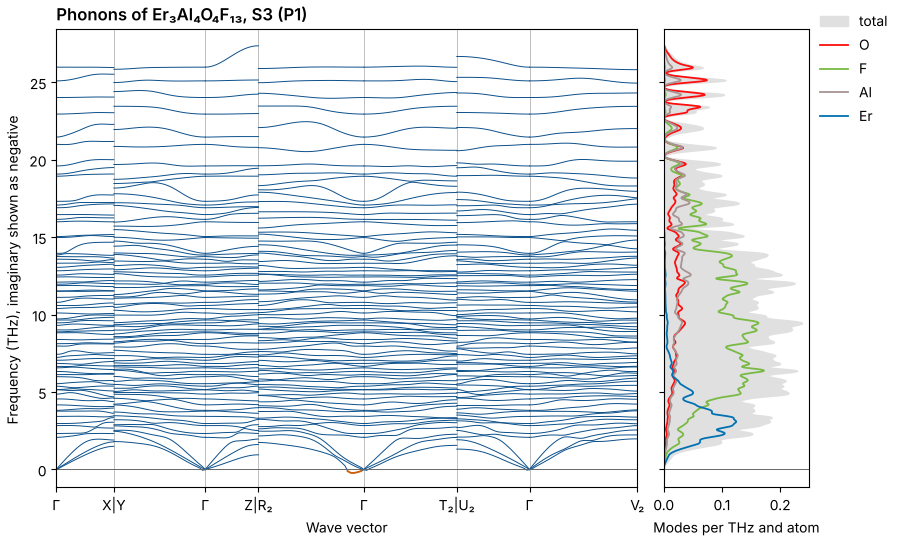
The phonon dispersion of S3, at +1.2 meV/atom, and its density of states by element, from finite displacements in a supercell of 768 atoms in the learned potential, with no splitting of longitudinal and transverse optical modes at Γ. A branch dips to 0.23i THz, but only where it is interpolated: at the wave vectors that the supercell holds, none is imaginary. The top tenth of the frequency range, which ends near 27.3 THz, is 72% O and 26% Al by kinetic energy, and the lowest 15% of the modes are 60% Er and 29% F.
